# Permittivity and Born charges: TlPd2Cl5, polymorph S1

The nominal charges in TlPd2Cl5 are Tl +1, Pd +2 and Cl -1.

The state of this polymorph that was run is S3.

## The electrons' response

A steady field polarises the electrons while the nuclei stay where they are. Density-functional perturbation theory gives that response, local fields included, here in r²SCAN in our DFT code, starting from a mesh of 4×4×3 k-points. The cell is the one that was relaxed for the vibrations, in r²SCAN+rVV10, and the axes are its Cartesian ones. The gap in this run is 1.10 eV.

It returned the following, as our script lays it out, with the sites numbered from 0 in the order Cl1, Cl2, Cl3, Cl4, Cl5, Cl6, Cl7, Cl8, Cl9, Cl10, Pd1, Pd2, Pd3, Pd4, Tl1, Tl2.

```
  ε∞ (high-frequency dielectric tensor):
        6.379607     0.132403     0.418506
        0.132403     4.610841     0.302194
        0.418506     0.302194     5.618122
  Born effective charges Z* (e; rows j = field, columns β = displacement):
    site 0:
         -0.884380    -0.116254    -0.025123
         -0.027612    -1.130574    -0.274965
         -0.104009    -0.518666    -1.487203
    site 1:
         -0.765141    -0.087267     0.240119
         -0.148646    -0.437836    -0.011398
          0.138671    -0.035293    -0.240307
    site 2:
         -0.982427     0.325957     0.370156
          0.041105    -0.329518     0.282719
          0.297643     0.317042    -0.522656
    site 3:
         -0.274012     0.350482    -0.391021
          0.171402    -0.384465    -0.073802
         -0.347905     0.064593    -0.799641
    site 4:
         -0.884380    -0.116254    -0.025123
         -0.027612    -1.130574    -0.274965
         -0.104009    -0.518666    -1.487203
    site 5:
         -0.274012     0.350482    -0.391021
          0.171402    -0.384465    -0.073802
         -0.347905     0.064593    -0.799641
    site 6:
         -1.244131    -0.339790    -0.324613
         -0.292693    -1.013242    -0.364274
         -0.271331    -0.354940    -1.119256
    site 7:
         -1.244131    -0.339790    -0.324613
         -0.292693    -1.013242    -0.364274
         -0.271331    -0.354940    -1.119256
    site 8:
         -0.765141    -0.087267     0.240119
         -0.148646    -0.437836    -0.011398
          0.138671    -0.035293    -0.240307
    site 9:
         -0.982427     0.325957     0.370156
          0.041105    -0.329518     0.282719
          0.297643     0.317042    -0.522656
    site 10:
          0.964668    -0.039694     0.556369
          0.098965     1.110817    -0.088333
          0.487218    -0.122737     0.692129
    site 11:
          0.964668    -0.039694     0.556369
          0.098965     1.110817    -0.088333
          0.487218    -0.122737     0.692129
    site 12:
          1.373432     0.079060    -0.302761
          0.341776     0.163505     0.422523
          0.100485     0.514202     1.267304
    site 13:
          1.373432     0.079060    -0.302761
          0.341776     0.163505     0.422523
          0.100485     0.514202     1.267304
    site 14:
          1.811991    -0.172493    -0.123126
         -0.184297     2.021314     0.107528
         -0.300772     0.135799     2.209631
    site 15:
          1.811991    -0.172493    -0.123126
         -0.184297     2.021314     0.107528
         -0.300772     0.135799     2.209631
  Z* charge neutrality: 0.01132151 e pre-enforcement
  ε∞ is read to err by 0.038071, Z* by 0.001955 e
```

This build chooses its own k-points for the field. Its relative estimates, times the values, put the error of ε∞ at 0.0381 and that of the charges at 0.00196 e.

The principal values of the electronic permittivity ε∞ are 4.527, 5.486 and 6.595, with a mean of 5.536. Their square roots, 2.128, 2.342 and 2.568, are the refractive indices well below the gap and above the vibrations.

## Born charges

A Born charge Z*(αβ) is the dipole along α that appears for each Å that the atom moves along β, which is also the force along β in a field along α. The charges have to sum to zero over the cell. Our DFT code's raw ones missed that by 0.011 e, which it took off itself. The printed tensors come to the following in e, for one atom of each site:

| Site | Atoms | Mean | Principal values of the symmetric part |
| --- | --- | --- | --- |
| Cl1 | 2 | -1.167 | -1.75 -0.90 -0.85 |
| Cl2 | 2 | -0.481 | -0.85 -0.42 -0.17 |
| Cl3 | 2 | -0.612 | -1.16 -0.69 0.01 |
| Cl4 | 2 | -0.486 | -1.01 -0.49 0.05 |
| Cl7 | 2 | -1.126 | -1.78 -0.90 -0.70 |
| Pd1 | 2 | 0.923 | 0.28 1.12 1.37 |
| Pd3 | 2 | 0.935 | -0.05 1.40 1.45 |
| Tl1 | 2 | 2.014 | 1.67 1.97 2.40 |

The mean Born charges are -0.77 on Cl (nominally -1), +0.93 on Pd (nominally +2) and +2.01 on Tl (nominally +1). A Born charge differs from the ion's own charge because electrons shift along the bonds as their lengths change. The nominal charges are only those assumed for the formula, and needn't be the ions' own.

## The lattice's part

In a slow field the ions move too, along the modes that were calculated for the vibrations at Γ. A mode with the mass-weighted eigenvector e has the dipole p(α) = Σ Z*(αβ) e(β)/√m, summed over the atoms, and adds 4π(e²/4πε₀) p(α) p(β)/(V ω²) to the permittivity, where e²/4πε₀ = 14.400 eV Å.

For the mode that adds most, at 31 cm⁻¹ (Au), |p|² is 0.03582 e²/amu, ω² is 0.00344 eV/Å²/amu and V is 380.48 Å³. So it adds 4π × 14.400 × 0.03582/(380.48 × 0.00344) = 4.954 to the trace, or 1.651 to the mean. All the real modes that carry a dipole follow.

| cm⁻¹ | Symmetry | Dipole p (e/√amu) | Δε xx | yy | zz | yz | xz | xy | Mean |
| --- | --- | --- | --- | --- | --- | --- | --- | --- | --- |
| 30.6 | Au | -0.1768 -0.0482 -0.0475 | 4.322 | 0.321 | 0.312 | 0.316 | 1.161 | 1.178 | 1.651 |
| 38.7 | Au | -0.0490 0.1868 -0.0500 | 0.208 | 3.020 | 0.216 | -0.808 | 0.212 | -0.793 | 1.148 |
| 55.0 | Au | -0.0636 0.0819 0.2555 | 0.173 | 0.287 | 2.795 | 0.896 | -0.696 | -0.223 | 1.085 |
| 81.4 | Au | 0.1083 -0.1204 -0.0823 | 0.229 | 0.283 | 0.132 | 0.193 | -0.174 | -0.255 | 0.215 |
| 92.8 | Au | 0.0843 0.1097 -0.0234 | 0.107 | 0.181 | 0.008 | -0.039 | -0.030 | 0.139 | 0.099 |
| 99.7 | Au | 0.0264 -0.1281 0.1189 | 0.009 | 0.214 | 0.184 | -0.198 | 0.041 | -0.044 | 0.136 |
| 117.5 | Au | -0.1228 0.0621 0.0426 | 0.141 | 0.036 | 0.017 | 0.025 | -0.049 | -0.071 | 0.065 |
| 123.9 | Au | 0.1108 0.0329 -0.0657 | 0.104 | 0.009 | 0.036 | -0.018 | -0.061 | 0.031 | 0.050 |
| 132.7 | Au | -0.0464 -0.0709 -0.0189 | 0.016 | 0.037 | 0.003 | 0.010 | 0.006 | 0.024 | 0.018 |
| 152.1 | Au | 0.0405 0.0140 -0.0311 | 0.009 | 0.001 | 0.005 | -0.002 | -0.007 | 0.003 | 0.005 |
| 164.2 | Au | -0.0753 0.0566 -0.0881 | 0.027 | 0.015 | 0.037 | -0.024 | 0.032 | -0.020 | 0.027 |
| 171.8 | Au | 0.0958 -0.0703 -0.0810 | 0.040 | 0.022 | 0.029 | 0.025 | -0.034 | -0.030 | 0.030 |
| 198.0 | Au | 0.0873 0.0255 -0.0612 | 0.025 | 0.002 | 0.012 | -0.005 | -0.018 | 0.007 | 0.013 |
| 259.3 | Au | -0.1763 -0.0755 -0.0546 | 0.060 | 0.011 | 0.006 | 0.008 | 0.019 | 0.026 | 0.025 |
| 267.9 | Au | -0.0928 -0.0378 -0.1061 | 0.016 | 0.003 | 0.020 | 0.007 | 0.018 | 0.006 | 0.013 |
| 285.5 | Au | -0.0485 -0.0706 0.1399 | 0.004 | 0.008 | 0.031 | -0.016 | -0.011 | 0.005 | 0.014 |
| 297.6 | Au | -0.0497 -0.0761 -0.2248 | 0.004 | 0.008 | 0.074 | 0.025 | 0.016 | 0.006 | 0.029 |
| 310.6 | Au | 0.2178 -0.0776 -0.1470 | 0.064 | 0.008 | 0.029 | 0.015 | -0.043 | -0.023 | 0.034 |
| 323.4 | Au | -0.1582 0.2100 0.0039 | 0.031 | 0.055 | 0.000 | 0.001 | -0.001 | -0.041 | 0.028 |
| 329.6 | Au | 0.3649 0.2744 0.2251 | 0.159 | 0.090 | 0.060 | 0.074 | 0.098 | 0.119 | 0.103 |
| 336.9 | Au | -0.0401 -0.0234 -0.3470 | 0.002 | 0.001 | 0.137 | 0.009 | 0.016 | 0.001 | 0.047 |

With ε∞, the static permittivity is:

```
12.127   0.178   0.914
 0.178   9.222   0.796
 0.914   0.796   9.763
```

Its principal values are 8.60, 10.01 and 12.50, with a mean of 10.37, of which the lattice gives 47%. It is the value at fixed cell shape, harmonic and at 0 K.

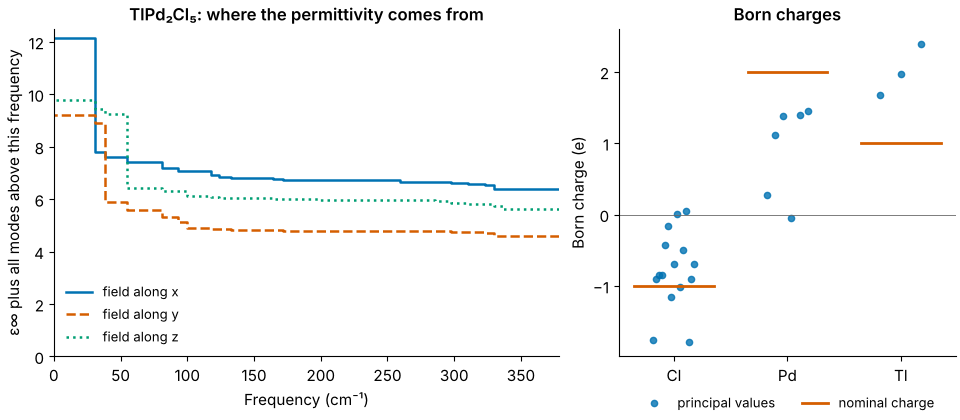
Left: the diagonal entries of the permittivity of polymorph S1 of TlPd2Cl5, as ε∞ plus what each real polar mode adds, summed from the highest mode down, so that they reach the static values at zero frequency. Right: the three principal values of the Born charge of each site, by element.

## Longitudinal modes

A long longitudinal wave of polarisation carries its own field, which stiffens it. For a wave along the unit vector q, the dynamical matrix gains 4π(e²/4πε₀) (q·p)(q·p)′/(V q·ε∞·q) between any two polar modes. The table has the polar modes' frequencies in cm⁻¹, in order, without that field and for waves along each axis. A row needn't be one mode throughout, since the field mixes them.

| No field | q along x | q along y | q along z |
| --- | --- | --- | --- |
| 30.6 | 36.6 | 30.9 | 31.0 |
| 38.7 | 40.5 | 46.6 | 39.0 |
| 55.0 | 55.8 | 57.2 | 65.5 |
| 81.4 | 82.7 | 83.5 | 82.6 |
| 92.8 | 93.6 | 94.3 | 92.8 |
| 99.7 | 99.7 | 102.9 | 101.5 |
| 117.5 | 118.6 | 118.1 | 117.7 |
| 123.9 | 125.0 | 124.0 | 124.3 |
| 132.7 | 132.9 | 133.4 | 132.7 |
| 152.1 | 152.2 | 152.1 | 152.1 |
| 164.2 | 164.5 | 164.5 | 164.7 |
| 171.8 | 172.4 | 172.3 | 172.3 |
| 198.0 | 198.4 | 198.0 | 198.2 |
| 259.3 | 260.4 | 259.6 | 259.5 |
| 267.9 | 268.2 | 267.9 | 268.3 |
| 285.5 | 285.6 | 285.7 | 286.1 |
| 297.6 | 297.7 | 297.9 | 299.3 |
| 310.6 | 311.8 | 310.8 | 311.3 |
| 323.4 | 323.9 | 324.6 | 323.4 |
| 329.6 | 334.4 | 333.7 | 330.7 |
| 336.9 | 337.1 | 337.0 | 342.3 |

The Lyddane–Sachs–Teller relation checks the bookkeeping: the product of the squared frequencies with the field, over that without it, has to equal ε(0)/ε∞ along q. Along x the product is 1.901, and 12.127/6.380 = 1.901. Along y the product is 2.000, and 9.222/4.611 = 2.000. Along z the product is 1.738, and 9.763/5.618 = 1.738.

Over all directions the highest polar vibration reaches 343 cm⁻¹, against 337 without the field.

## Error bars

The response was calculated again on the same structure in HSE06, from a mesh of 3×3×3, to see how much rests on the functional. That run printed:

```
  ε∞ (high-frequency dielectric tensor):
        5.073022     0.138904     0.383014
        0.138904     4.120103     0.268088
        0.383014     0.268088     4.745204
  Born effective charges Z* (e; rows j = field, columns β = displacement):
    site 0:
        -0.86018   -0.13525   -0.07652
        -0.04355   -1.14579   -0.31690
        -0.07656   -0.48823   -1.41144
    site 1:
        -1.06317   -0.32882    0.29024
        -0.26621   -0.51132    0.00231
         0.19935   -0.00521   -0.32475
    site 2:
        -1.08827    0.37615    0.29258
         0.14889   -0.40640    0.27610
         0.23952    0.31503   -0.53523
    site 3:
        -0.35263    0.32988   -0.47110
         0.17396   -0.41480   -0.06942
        -0.43687    0.03414   -1.08263
    site 4:
        -0.86018   -0.13525   -0.07652
        -0.04355   -1.14579   -0.31690
        -0.07656   -0.48823   -1.41144
    site 5:
        -0.35263    0.32988   -0.47110
         0.17396   -0.41480   -0.06942
        -0.43687    0.03414   -1.08263
    site 6:
        -1.23237   -0.34621   -0.33420
        -0.30489   -1.01597   -0.36398
        -0.28270   -0.34436   -1.10083
    site 7:
        -1.23237   -0.34621   -0.33420
        -0.30489   -1.01597   -0.36398
        -0.28270   -0.34436   -1.10083
    site 8:
        -1.06317   -0.32882    0.29024
        -0.26621   -0.51132    0.00231
         0.19935   -0.00521   -0.32475
    site 9:
        -1.08827    0.37615    0.29258
         0.14889   -0.40640    0.27610
         0.23952    0.31503   -0.53523
    site 10:
         1.16857    0.04750    0.63903
         0.12542    1.24428   -0.07163
         0.52449   -0.17295    0.85939
    site 11:
         1.16857    0.04750    0.63903
         0.12542    1.24428   -0.07163
         0.52449   -0.17295    0.85939
    site 12:
         1.64558    0.18176   -0.23777
         0.32513    0.25836    0.42390
         0.12327    0.52303    1.45330
    site 13:
         1.64558    0.18176   -0.23777
         0.32513    0.25836    0.42390
         0.12327    0.52303    1.45330
    site 14:
         1.78249   -0.12501   -0.10226
        -0.15875    1.99164    0.11963
        -0.29050    0.13855    2.14219
    site 15:
         1.78249   -0.12501   -0.10226
        -0.15875    1.99164    0.11963
        -0.29050    0.13855    2.14219
  Z* charge neutrality: 3.632e-2 e pre-enforcement
  solved inside a basis spanned on kpoints, on 6×6×4 k-points, taken by the longest dipole's decay: ε∞ is read to err by 3.7e-2, Z* by 1.8e-1 e
```

Its mean ε∞ is 4.6461, and its Born charges differ from the first run's by at most 0.299 e. Our DFT code puts this run's own error in ε∞ at 0.037.

The mean of ε∞ is 5.54 ± 0.04. Worked out again, it changes by 0.038 with ε∞ raised by the program's estimate of its error. With the field's response in HSE06 instead it is 4.65, which the error bar leaves out.

The mean static permittivity is 10.37 ± 0.05. Worked out again, it changes by 0.016 with every frequency raised by 0.12%, as the tests moved the first frozen mode, with its noise added in quadrature; by 0.009 with the Born charges raised by the program's estimate of their error; by 0.038 with ε∞ raised by the program's estimate of its error. In quadrature those give 0.042. With the field's response in HSE06 instead it is 9.38, which the error bar leaves out.

The error bars are numerical, and rounded up. They leave out the functional's own error, which is usually the larger, and all effects of temperature.

```
Our DFT code, r²SCAN, ε∞ and the Born charges: 16 atoms (P-1 at rest), 4×4×3 k-points, 500 eV, 5 s on one NVIDIA H100 GPU
Our DFT code, HSE06, ε∞ and the Born charges: 16 atoms (P-1 at rest), 3×3×3 k-points, 500 eV, 8.7 min on one NVIDIA H100 GPU
```

## Limits

The static value is harmonic, at 0 K and fixed cell shape, and leaves out any conduction by ions or electrons. The gap in r²SCAN is 1.10 eV. Such functionals usually make gaps too narrow, which makes ε∞ too high.
